# Inelastic neutron scattering: AgB3PbF12, polymorph S1

The nominal charges in AgB3PbF12 are Ag +1, B +3, Pb +2 and F -1.

The phonons here are calculated in the learned interatomic potential that was used for the structure search.

A neutron that creates a phonon loses that phonon's energy, so the scattering at each momentum transfer Q maps the spectrum. For one mode of angular frequency ω and eigenvector e, the strength is |Σ b·exp(−Q·U·Q/2)·(Q·e)/√m|²·(n + 1)·ħ/(2ω). Σ runs over the primitive cell's N atoms, b is the natural element's coherent scattering length in pymatgen's table, U the atom's mean square displacement, m its mass and n the mode's occupation. The dynamical matrix is taken at Q with the atoms' positions in its phases, so e already holds the phase factor through which the atoms interfere. S(Q, E) is the sum of the strengths in an energy bin, averaged over the directions of Q, and divided by N and by the bin's width. Modes under 0.1 THz are left out.

## Polymorph S1

The phonons are the learned potential's, from a supercell of 3400 atoms. In each of 40 shells of Q, 0.25 1/Å thick, 100 vectors were drawn at random. The table gives S(Q, E) in thousandths of fm² per meV and atom, averaged over ranges of Q in 1/Å. Empty rows are skipped. Below the optical modes the scattering comes from few of the vectors, and is the least sure. Warming fills the low modes, but its thermal factor also weakens every one-phonon line, so the warm spectrum can lie under the cold one at high energies.

| Energy (meV) | 20 K, Q 0 to 2 | 20 K, Q 2 to 4 | 20 K, Q 4 to 6 | 20 K, Q 6 to 8 | 20 K, Q 8 to 10 | 300 K, Q 2 to 10 |
| --- | --- | --- | --- | --- | --- | --- |
| 0.0 to 2.6 | 5.6 | 52.4 | 124.3 | 212.9 | 315.7 | 459.7 |
| 2.6 to 5.2 | 7.1 | 74.1 | 186.5 | 295.0 | 436.9 | 443.3 |
| 5.2 to 7.9 | 9.0 | 84.0 | 214.0 | 328.1 | 509.4 | 348.5 |
| 7.9 to 10.5 | 9.3 | 72.2 | 186.1 | 288.9 | 423.4 | 227.5 |
| 10.5 to 13.1 | 11.9 | 89.2 | 219.4 | 361.3 | 523.3 | 234.6 |
| 13.1 to 15.7 | 8.4 | 48.7 | 122.6 | 193.8 | 286.2 | 110.7 |
| 15.7 to 18.3 | 6.1 | 34.6 | 86.4 | 138.3 | 205.7 | 73.3 |
| 18.3 to 21.0 | 4.3 | 22.3 | 56.8 | 97.6 | 139.8 | 42.6 |
| 21.0 to 23.6 | 2.3 | 10.3 | 27.2 | 41.5 | 63.8 | 18.3 |
| 23.6 to 26.2 | 0.0 | 0.1 | 0.3 | 0.4 | 0.4 | 0.2 |
| 41.9 to 44.5 | 2.5 | 14.4 | 40.6 | 65.4 | 82.0 | 14.9 |
| 44.5 to 47.1 | 2.9 | 14.2 | 38.0 | 63.0 | 79.5 | 15.6 |
| 62.9 to 65.5 | 2.1 | 10.9 | 55.4 | 70.8 | 105.7 | 20.8 |
| 65.5 to 68.1 | 2.0 | 8.8 | 44.8 | 56.2 | 85.6 | 16.9 |
| 96.9 to 99.5 | 2.5 | 4.9 | 20.4 | 32.9 | 38.5 | 8.4 |
| 123.1 to 125.7 | 0.4 | 5.1 | 7.5 | 18.1 | 23.9 | 6.1 |
| 125.7 to 128.3 | 0.3 | 3.5 | 4.8 | 11.8 | 15.1 | 4.0 |
| 128.3 to 131.0 | 0.1 | 1.5 | 2.4 | 5.0 | 7.3 | 1.8 |
| 131.0 to 133.6 | 0.6 | 5.8 | 8.6 | 21.1 | 27.2 | 7.1 |
| 133.6 to 136.2 | 0.5 | 6.2 | 8.8 | 22.1 | 27.9 | 7.4 |
| 136.2 to 138.8 | 0.4 | 6.1 | 8.1 | 20.1 | 26.6 | 6.9 |
| 138.8 to 141.4 | 0.1 | 0.9 | 1.2 | 3.4 | 4.2 | 1.1 |
| 141.4 to 144.1 | 0.0 | 0.1 | 0.1 | 0.2 | 0.1 | 0.1 |
| 144.1 to 146.7 | 0.1 | 1.2 | 1.5 | 3.8 | 5.0 | 1.3 |
| 146.7 to 149.3 | 0.1 | 2.0 | 2.7 | 6.6 | 9.5 | 2.3 |
| 149.3 to 151.9 | 0.0 | 0.1 | 0.1 | 0.2 | 0.3 | 0.1 |

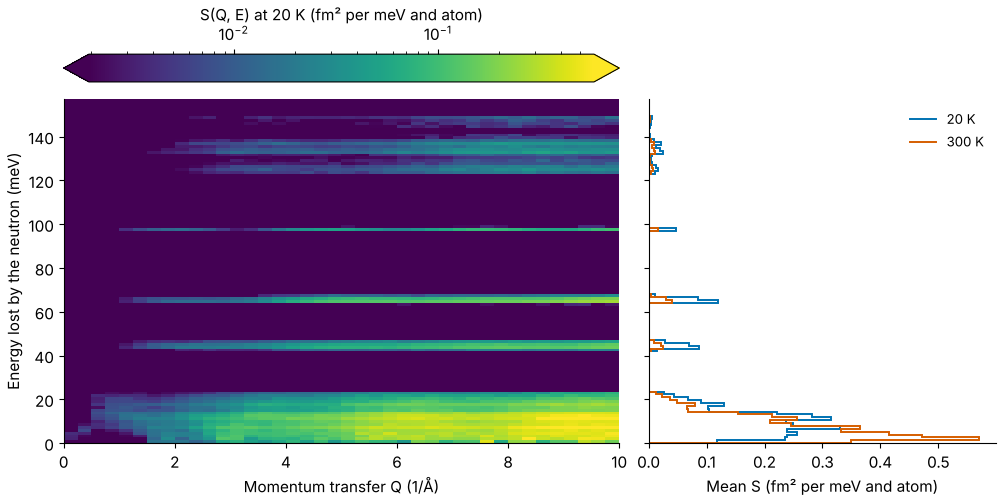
The coherent one-phonon scattering by a powder of S1 at 20 K (left, on a logarithmic scale), and its mean over Q from 2 to 10 1/Å at two temperatures (right). The speckle comes from sampling 100 vectors in each shell of Q.

These are the peaks of the mean spectrum at 20 K. A peak is a bin, 1.31 meV wide, that stands over three combined standard errors above the dip between it and any higher one. The search starts after the first bin that lies wholly above 0.1 THz, and at most the ten highest are listed.

| Energy (meV) | THz | S (fm² per meV and atom) | Standard error of S over ten batches of directions |
| --- | --- | --- | --- |
| 7.2 | 1.74 | 0.3294 | ±0.0040 |
| 11.1 | 2.69 | 0.3149 | ±0.0039 |
| 17.7 | 4.28 | 0.1304 | ±0.0016 |
| 43.9 | 10.61 | 0.0871 | ±0.0005 |
| 64.8 | 15.68 | 0.1201 | ±0.0012 |
| 97.6 | 23.59 | 0.0469 | ±0.0002 |
| 125.1 | 30.24 | 0.0163 | ±0.0004 |
| 132.9 | 32.14 | 0.0251 | ±0.0003 |
| 136.9 | 33.09 | 0.0215 | ±0.0003 |
| 148.6 | 35.94 | 0.0065 | ±0.0002 |

## Limits

As a test, six supercells were drawn from the harmonic phonons' own distribution of displacements, with zero-point motion. This is the rms force that the harmonic constants miss in them, as a share of the whole, at the first of 100, 300 and 600 K where it passes 40%. The test's supercell is smaller than the phonons', and has harmonic constants of its own. A large share need not shift an element's mean frequency much.

| T (K) | All atoms of S1 | B | F | Ag | Pb |
| --- | --- | --- | --- | --- | --- |
| 300 | 48% | 31% | 56% | 59% | 37% |

The bars cover the sampling alone. Incoherent scattering, absorption, scattering by several phonons and the modes' widths are left out, as is which Q and E an instrument can reach. With the force constants interpolated between the supercell's own wave vectors, S1 has imaginary modes down to 0.23i THz, which are left out of any sum that meets them. At q = (−1/4, 0, 1/8) in the conventional cell's reciprocal axes, interpolation gives 0.23i THz, and a supercell that holds that wave vector gives 0.23 THz. So that mode is an artefact of the interpolation. In S1 48% of the rms force at 300 K isn't harmonic, so its values at that temperature and above are rough. No separate long-range electric term is added to the phonons, so the splitting of longitudinal from transverse optical modes is missing at Γ and rough near it. Neutrons are strongly absorbed by natural B, and that absorption is left out.
